# Local structure and the atoms' vibrations: PtPb3Cl10, polymorph S6

The nominal charges in PtPb3Cl10 are Pt +4, Pb +2 and Cl -1.

The phonons here are calculated in the learned interatomic potential that was used for the structure search.

Total scattering and X-ray absorption fine structure see distances between atoms, blurred by vibration. Neighbours tend to move together, so the blur is less than their separate motions would give. For two atoms joined by the unit vector d, the mean square relative displacement is σ² = d·U₁·d + d·U₂·d − 2⟨(d·u₁)(d·u₂)⟩, where U is an atom's own mean square displacement and the last term is summed over all the phonons with their phases.

## Polymorph S6

The phonons are the learned potential's, from a supercell of 224 atoms and a mesh of 8×8×8 wave vectors. Distances are those of its static structure, with no thermal expansion.

### Near contacts

Each row is a set of contacts that symmetry makes equal, in the first shell of its two elements. Two elements are listed if their shortest distance is within 1.25 times the larger of their nearest-neighbour distances. A shell ends at the widest gap in their distances that begins within 1.35 times the shortest. σ² is in Å². The last column is the share of the two atoms' separate motion at 300 K that their moving together removes.

| Pair | Length (Å) | In the primitive cell | σ² at 20 K | σ² at 100 K | σ² at 200 K | σ² at 300 K | σ² at 450 K | σ² at 600 K | Correlation |
| --- | --- | --- | --- | --- | --- | --- | --- | --- | --- |
| Pt–Cl | 2.300 | 2 | 0.0016 | 0.0017 | 0.0019 | 0.0024 | 0.0033 | 0.0042 | 93% |
| Pt–Cl | 2.307 | 2 | 0.0016 | 0.0017 | 0.0020 | 0.0025 | 0.0034 | 0.0043 | 93% |
| Pt–Cl | 2.308 | 2 | 0.0016 | 0.0017 | 0.0020 | 0.0025 | 0.0034 | 0.0044 | 92% |
| Pt–Cl | 2.321 | 2 | 0.0017 | 0.0018 | 0.0022 | 0.0028 | 0.0038 | 0.0049 | 91% |
| Pt–Cl | 2.325 | 2 | 0.0017 | 0.0018 | 0.0021 | 0.0027 | 0.0037 | 0.0048 | 92% |
| Pt–Cl | 2.337 | 2 | 0.0018 | 0.0018 | 0.0022 | 0.0028 | 0.0039 | 0.0051 | 91% |
| Pb–Cl | 2.701 | 2 | 0.0030 | 0.0038 | 0.0059 | 0.0083 | 0.0121 | 0.0160 | 81% |
| Pb–Cl | 2.740 | 2 | 0.0032 | 0.0044 | 0.0071 | 0.0102 | 0.0149 | 0.0196 | 76% |
| Pb–Cl | 2.793 | 2 | 0.0035 | 0.0050 | 0.0084 | 0.0120 | 0.0176 | 0.0233 | 67% |
| Pb–Cl | 2.805 | 2 | 0.0038 | 0.0058 | 0.0097 | 0.0141 | 0.0208 | 0.0275 | 68% |
| Pb–Cl | 2.809 | 2 | 0.0039 | 0.0057 | 0.0096 | 0.0139 | 0.0204 | 0.0271 | 75% |
| Pb–Cl | 2.813 | 2 | 0.0037 | 0.0060 | 0.0102 | 0.0148 | 0.0219 | 0.0290 | 62% |
| Pb–Cl | 2.820 | 2 | 0.0041 | 0.0066 | 0.0114 | 0.0165 | 0.0244 | 0.0324 | 65% |
| Pb–Cl | 2.866 | 2 | 0.0036 | 0.0056 | 0.0095 | 0.0137 | 0.0202 | 0.0267 | 64% |
| Pb–Cl | 2.895 | 2 | 0.0046 | 0.0081 | 0.0143 | 0.0209 | 0.0309 | 0.0411 | 52% |
| Pb–Cl | 2.970 | 2 | 0.0043 | 0.0073 | 0.0129 | 0.0188 | 0.0278 | 0.0369 | 66% |
| Pb–Cl | 2.988 | 2 | 0.0046 | 0.0088 | 0.0159 | 0.0233 | 0.0346 | 0.0460 | 43% |
| Pb–Cl | 3.010 | 2 | 0.0054 | 0.0101 | 0.0183 | 0.0270 | 0.0401 | 0.0533 | 50% |
| Pb–Cl | 3.027 | 2 | 0.0043 | 0.0072 | 0.0126 | 0.0183 | 0.0271 | 0.0360 | 59% |
| Pb–Cl | 3.051 | 2 | 0.0047 | 0.0096 | 0.0175 | 0.0258 | 0.0383 | 0.0509 | 47% |
| Pb–Cl | 3.100 | 2 | 0.0052 | 0.0104 | 0.0190 | 0.0279 | 0.0415 | 0.0552 | 41% |
| Pb–Cl | 3.109 | 2 | 0.0047 | 0.0087 | 0.0156 | 0.0229 | 0.0340 | 0.0452 | 50% |
| Pb–Cl | 3.126 | 2 | 0.0055 | 0.0117 | 0.0215 | 0.0317 | 0.0473 | 0.0628 | 43% |
| Pb–Cl | 3.138 | 2 | 0.0041 | 0.0082 | 0.0147 | 0.0216 | 0.0320 | 0.0425 | 47% |
| Pb–Cl | 3.141 | 2 | 0.0072 | 0.0181 | 0.0343 | 0.0509 | 0.0760 | 0.1012 | 8% |
| Pb–Cl | 3.170 | 2 | 0.0047 | 0.0085 | 0.0151 | 0.0221 | 0.0328 | 0.0436 | 55% |
| Pb–Cl | 3.267 | 2 | 0.0052 | 0.0103 | 0.0188 | 0.0277 | 0.0412 | 0.0547 | 45% |
| Pb–Cl | 3.351 | 2 | 0.0074 | 0.0184 | 0.0348 | 0.0517 | 0.0772 | 0.1028 | 15% |
| Pb–Cl | 3.441 | 2 | 0.0068 | 0.0162 | 0.0305 | 0.0452 | 0.0674 | 0.0897 | 16% |
| Pb–Cl | 3.508 | 2 | 0.0068 | 0.0163 | 0.0308 | 0.0457 | 0.0681 | 0.0906 | 18% |
| Pb–Cl | 3.609 | 2 | 0.0050 | 0.0130 | 0.0245 | 0.0363 | 0.0540 | 0.0719 | 15% |

Where a shell is narrow, a measurement sees its thermal σ² and the static variance of its lengths added together. By kind, and split at any gap of over 0.2 Å, these are:

| Pair | Contacts in the primitive cell | Mean length (Å) | Static variance (Å²) | Thermal σ² at 20 K (Å²) | At 300 K | Range of lengths (Å) | Range of σ² at 300 K |
| --- | --- | --- | --- | --- | --- | --- | --- |
| Pt–Cl | 12 | 2.316 | 0.0002 | 0.0017 | 0.0026 | 2.300 to 2.337 | 0.0024 to 0.0028 |
| Pb–Cl | 50 | 3.050 | 0.0575 | 0.0048 | 0.0248 | 2.701 to 3.609 | 0.0083 to 0.0517 |

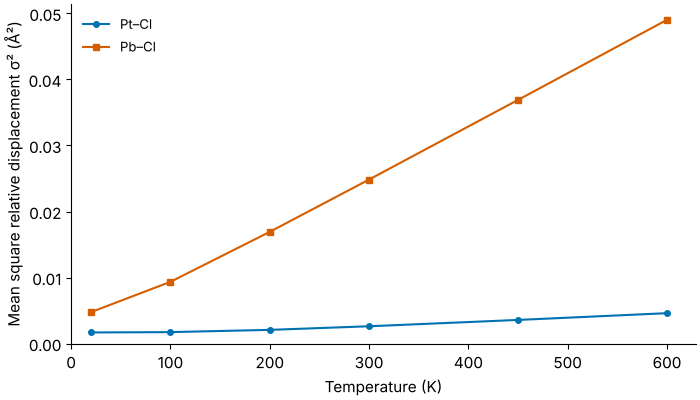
The mean σ² of each kind of near contact in S6. A stiff bond has a small value that rises slowly.

### Pair distribution

Every pair within 13.5 Å adds a Gaussian of variance σ² at its distance. With ρᵢⱼ(r) the pairs of two elements per Å and per atom, each counted from both of its atoms, ρ the atoms per Å³ and w an element's weight, G(r) = Σ wᵢ·wⱼ·ρᵢⱼ(r)/(⟨w⟩²·r) − 4πr·ρ. Here ρ = 1/26.151. For X-rays w is taken as the atomic number, and for neutrons it is the natural element's scattering length in pymatgen's table. At 300 K, in 1/Å²:

| r (Å) | X-rays | neutrons |
| --- | --- | --- |
| 1.20 | −0.58 | −0.58 |
| 1.30 | −0.62 | −0.62 |
| 1.40 | −0.67 | −0.67 |
| 1.50 | −0.72 | −0.72 |
| 1.60 | −0.77 | −0.77 |
| 1.70 | −0.82 | −0.82 |
| 1.80 | −0.86 | −0.86 |
| 1.90 | −0.91 | −0.91 |
| 2.00 | −0.96 | −0.96 |
| 2.10 | −1.01 | −1.01 |
| 2.20 | −0.79 | −0.80 |
| 2.30 | 1.78 | 1.63 |
| 2.40 | −0.33 | −0.38 |
| 2.50 | −1.10 | −1.11 |
| 2.60 | −0.71 | −0.78 |
| 2.70 | 0.12 | −0.05 |
| 2.80 | 0.65 | 0.42 |
| 2.90 | 0.60 | 0.39 |
| 3.00 | 0.39 | 0.33 |
| 3.10 | 0.28 | 0.75 |
| 3.20 | 0.17 | 1.60 |
| 3.30 | −0.12 | 1.78 |
| 3.40 | −0.52 | 1.16 |
| 3.50 | −0.79 | 0.71 |
| 3.60 | −0.93 | 0.51 |
| 3.70 | −0.92 | 0.31 |
| 3.80 | −0.63 | 0.09 |
| 3.90 | −0.17 | −0.13 |
| 4.00 | 0.07 | −0.37 |
| 4.10 | 0.04 | −0.61 |
| 4.20 | −0.09 | −0.83 |
| 4.30 | −0.28 | −1.00 |
| 4.40 | −0.41 | −1.07 |
| 4.50 | −0.40 | −0.95 |
| 4.60 | −0.29 | −0.41 |
| 4.70 | −0.31 | −0.45 |
| 4.80 | −0.27 | −0.60 |
| 4.90 | −0.02 | −0.47 |
| 5.00 | 0.28 | −0.38 |
| 5.10 | 0.51 | −0.31 |
| 5.20 | 0.72 | −0.14 |
| 5.30 | 0.95 | 0.17 |
| 5.40 | 1.10 | 0.51 |
| 5.50 | 1.04 | 0.75 |
| 5.60 | 0.85 | 0.82 |
| 5.70 | 0.67 | 0.70 |
| 5.80 | 0.52 | 0.48 |
| 5.90 | 0.41 | 0.28 |
| 6.00 | 0.36 | 0.20 |
| 6.10 | 0.34 | 0.20 |
| 6.20 | 0.25 | 0.23 |
| 6.30 | 0.02 | 0.26 |
| 6.40 | −0.23 | 0.29 |
| 6.50 | −0.37 | 0.32 |
| 6.60 | −0.45 | 0.35 |
| 6.70 | −0.58 | 0.32 |
| 6.80 | −0.68 | 0.20 |
| 6.90 | −0.64 | 0.01 |
| 7.00 | −0.40 | −0.15 |
| 7.10 | −0.08 | −0.22 |
| 7.20 | 0.13 | −0.24 |
| 7.30 | 0.14 | −0.29 |
| 7.40 | 0.04 | −0.38 |
| 7.50 | −0.03 | −0.47 |
| 7.60 | −0.08 | −0.52 |
| 7.70 | −0.17 | −0.53 |
| 7.80 | −0.24 | −0.47 |
| 7.90 | −0.18 | −0.29 |
| 8.00 | 0.05 | −0.03 |

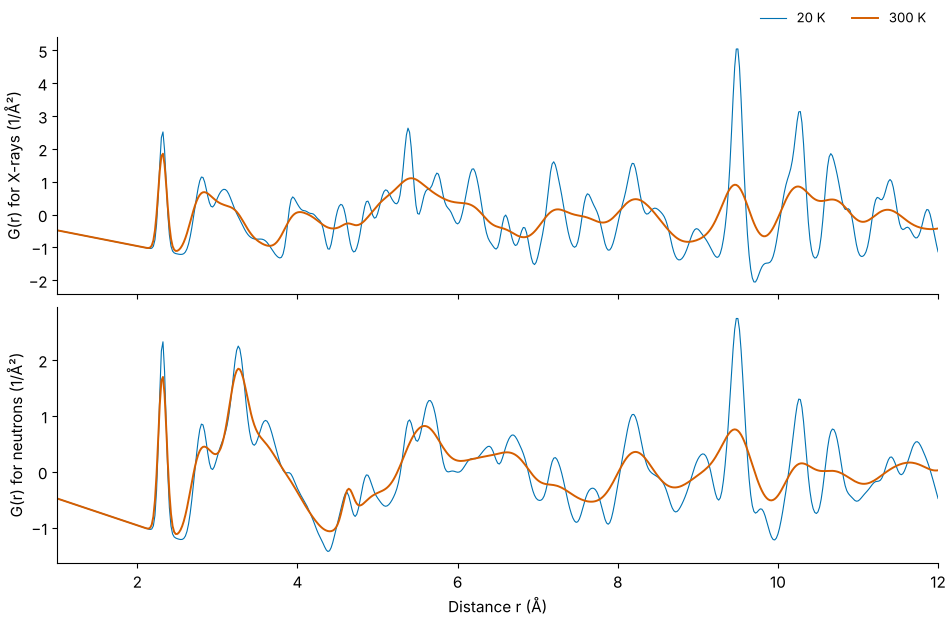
The reduced pair distribution function of S6 at 20 and 300 K, weighted for X-rays and for neutrons. The peaks' widths come from harmonic vibration alone, with no instrument's blur.

### Kinetic energies and isotopes

An atom's kinetic energy K is half of its share of every mode's energy, and its mean force constant is its mass times its mean square angular frequency. K exceeds the classical 3kT/2 by an amount that, when hot, goes as the force constant over the mass, so among one element's sites the stiffest draws the heavy isotopes most. Modes too soft to count elsewhere are given their classical energy here. For a nominal isotope one unit heavier than the element's mean mass m, whether or not it has one, ln β = (K/kT − 3/2)/(m + 1), to first order in the mass. For the first site below at 300 K that is (42.000/25.852 − 1.5)/(35.45 + 1) = 3.42×10⁻³. Between two phases at equilibrium the difference of their 1000 ln β is the vibrational part of the fractionation, per thousand. In the heaviest elements the nucleus's size matters more.

| Element | Atoms | Nearest neighbour (Å) | K at 20 K (meV) | K at 300 K | K at 600 K | Force constant (N/m) | 1000 ln β at 300 K | At 600 K |
| --- | --- | --- | --- | --- | --- | --- | --- | --- |
| Cl | 2 | 2.337 | 17.623 | 42.000 | 79.202 | 93 | 3.42 | 0.87 |
| Cl | 2 | 2.307 | 18.560 | 42.433 | 79.431 | 106 | 3.88 | 0.99 |
| Cl | 2 | 2.740 | 14.220 | 40.678 | 78.515 | 54 | 2.02 | 0.51 |
| Cl | 2 | 2.300 | 18.336 | 42.383 | 79.406 | 105 | 3.83 | 0.98 |
| Cl | 2 | 2.325 | 17.262 | 41.986 | 79.197 | 93 | 3.40 | 0.87 |
| Cl | 2 | 2.308 | 18.751 | 42.470 | 79.449 | 107 | 3.92 | 1.00 |
| Cl | 2 | 2.321 | 17.356 | 42.043 | 79.227 | 95 | 3.46 | 0.89 |
| Cl | 2 | 2.805 | 11.783 | 40.223 | 78.286 | 41 | 1.53 | 0.39 |
| Cl | 2 | 2.793 | 13.807 | 40.631 | 78.492 | 53 | 1.97 | 0.50 |
| Cl | 2 | 2.701 | 13.621 | 40.598 | 78.476 | 52 | 1.93 | 0.49 |
| Pt | 2 | 2.300 | 14.855 | 41.674 | 79.044 | 464 | 0.57 | 0.15 |
| Pb | 2 | 2.793 | 5.875 | 39.124 | 77.730 | 57 | 0.06 | 0.02 |
| Pb | 2 | 2.805 | 5.706 | 39.105 | 77.720 | 54 | 0.06 | 0.02 |
| Pb | 2 | 2.701 | 6.205 | 39.215 | 77.776 | 72 | 0.08 | 0.02 |

## Limits

As a test, six supercells were drawn from the harmonic phonons' own distribution of displacements, with zero-point motion. This is the rms force that the harmonic constants miss in them, as a share of the whole, at the first of 100, 300 and 600 K where it passes 40%. A large share need not shift an element's mean frequency much.

| T (K) | All atoms of S6 | Cl | Pt | Pb |
| --- | --- | --- | --- | --- |
| 300 | 31% | 32% | 19% | 44% |
| 600 | 44% | 44% | 27% | 58% |

The motion is harmonic, so the peaks are symmetric. These values have no error bar of their own. With the force constants interpolated between the supercell's own wave vectors, S6 has imaginary modes down to 0.06i THz, which are left out of any sum that meets them. At q = (−1/9, 0, 1/9) in the conventional cell's reciprocal axes, interpolation gives 0.06i THz, and a supercell that holds that wave vector gives 0.14 THz. So that mode is an artefact of the interpolation. In S6 44% of the rms force at 600 K isn't harmonic, so its values at that temperature and above are rough. For Pb in S6 44% of the rms force isn't harmonic at 300 K, so that element's motion is rough from there. No separate long-range electric term is added to the phonons, so the splitting of longitudinal from transverse optical modes is missing at Γ and rough near it.
